# Local structure and the atoms' vibrations: Li4MgN2O8, polymorph F1

The nominal charges in Li4MgN2O8 are Li +1, Mg +2, N +5 and O -2.

The phonons here are calculated in the learned interatomic potential that was used for the structure search.

Total scattering and X-ray absorption fine structure see distances between atoms, blurred by vibration. Neighbours tend to move together, so the blur is less than their separate motions would give. For two atoms joined by the unit vector d, the mean square relative displacement is σ² = d·U₁·d + d·U₂·d − 2⟨(d·u₁)(d·u₂)⟩, where U is an atom's own mean square displacement and the last term is summed over all the phonons with their phases.

Polymorph F1 is an ensemble of orderings. This covers ordering F1-1 (P-1, 60 atoms) and ordering F1-4 (P1, 60 atoms), which stand for 88% and 11% of its weight at 300 K, each for itself and for any uncalculated orderings that are assigned to it.

## Ordering F1-1

The phonons are the learned potential's, from a supercell of 3420 atoms and a mesh of 8×6×4 wave vectors. Distances are those of its static structure, with no thermal expansion.

### Near contacts

Each row is a set of contacts that symmetry makes equal, in the first shell of its two elements. Two elements are listed if their shortest distance is within 1.25 times the larger of their nearest-neighbour distances. A shell ends at the widest gap in their distances that begins within 1.35 times the shortest. σ² is in Å². The last column is the share of the two atoms' separate motion at 300 K that their moving together removes.

| Pair | Length (Å) | In the primitive cell | σ² at 20 K | σ² at 100 K | σ² at 200 K | σ² at 300 K | σ² at 450 K | σ² at 600 K | Correlation |
| --- | --- | --- | --- | --- | --- | --- | --- | --- | --- |
| Li–Li | 2.350 | 2 | 0.0102 | 0.0103 | 0.0114 | 0.0133 | 0.0171 | 0.0214 | 50% |
| Li–Li | 2.355 | 2 | 0.0102 | 0.0104 | 0.0114 | 0.0134 | 0.0172 | 0.0216 | 50% |
| Li–Li | 2.664 | 1 | 0.0155 | 0.0167 | 0.0218 | 0.0286 | 0.0398 | 0.0517 | 43% |
| Li–Li | 2.709 | 1 | 0.0162 | 0.0176 | 0.0232 | 0.0306 | 0.0429 | 0.0557 | 39% |
| Li–Li | 2.714 | 2 | 0.0162 | 0.0177 | 0.0236 | 0.0312 | 0.0438 | 0.0570 | 38% |
| Li–Li | 2.969 | 2 | 0.0152 | 0.0171 | 0.0228 | 0.0301 | 0.0422 | 0.0548 | 18% |
| Li–Li | 3.002 | 2 | 0.0154 | 0.0171 | 0.0228 | 0.0302 | 0.0423 | 0.0549 | 20% |
| Li–Li | 3.030 | 2 | 0.0141 | 0.0155 | 0.0201 | 0.0262 | 0.0363 | 0.0470 | 19% |
| Li–Li | 3.036 | 2 | 0.0142 | 0.0156 | 0.0202 | 0.0263 | 0.0365 | 0.0472 | 22% |
| Li–Li | 3.036 | 2 | 0.0155 | 0.0174 | 0.0233 | 0.0308 | 0.0432 | 0.0561 | 16% |
| Li–Li | 3.048 | 2 | 0.0159 | 0.0178 | 0.0239 | 0.0318 | 0.0447 | 0.0581 | 17% |
| Li–Li | 3.071 | 2 | 0.0135 | 0.0142 | 0.0171 | 0.0215 | 0.0292 | 0.0375 | 35% |
| Li–Li | 3.078 | 2 | 0.0127 | 0.0131 | 0.0155 | 0.0193 | 0.0259 | 0.0331 | 25% |
| Li–Li | 3.079 | 2 | 0.0127 | 0.0132 | 0.0156 | 0.0194 | 0.0262 | 0.0335 | 25% |
| Li–Li | 3.084 | 2 | 0.0128 | 0.0132 | 0.0157 | 0.0195 | 0.0263 | 0.0337 | 25% |
| Li–Li | 3.084 | 2 | 0.0127 | 0.0132 | 0.0156 | 0.0193 | 0.0261 | 0.0333 | 25% |
| Li–Li | 3.084 | 2 | 0.0141 | 0.0156 | 0.0203 | 0.0265 | 0.0368 | 0.0476 | 17% |
| Li–Li | 3.088 | 2 | 0.0136 | 0.0142 | 0.0171 | 0.0216 | 0.0294 | 0.0377 | 35% |
| Li–Li | 3.104 | 2 | 0.0147 | 0.0163 | 0.0213 | 0.0279 | 0.0389 | 0.0504 | 19% |
| Li–O | 1.902 | 2 | 0.0072 | 0.0073 | 0.0080 | 0.0093 | 0.0119 | 0.0149 | 48% |
| Li–O | 1.903 | 2 | 0.0072 | 0.0073 | 0.0080 | 0.0093 | 0.0119 | 0.0149 | 47% |
| Li–O | 1.942 | 2 | 0.0081 | 0.0082 | 0.0092 | 0.0110 | 0.0144 | 0.0182 | 45% |
| Li–O | 1.943 | 2 | 0.0081 | 0.0082 | 0.0092 | 0.0110 | 0.0144 | 0.0182 | 45% |
| Li–O | 1.943 | 2 | 0.0078 | 0.0080 | 0.0089 | 0.0107 | 0.0139 | 0.0176 | 44% |
| Li–O | 1.946 | 2 | 0.0079 | 0.0080 | 0.0090 | 0.0108 | 0.0141 | 0.0178 | 43% |
| Li–O | 1.974 | 2 | 0.0083 | 0.0085 | 0.0097 | 0.0118 | 0.0155 | 0.0197 | 39% |
| Li–O | 1.975 | 2 | 0.0083 | 0.0085 | 0.0097 | 0.0117 | 0.0154 | 0.0195 | 39% |
| Li–O | 1.981 | 2 | 0.0084 | 0.0085 | 0.0097 | 0.0118 | 0.0156 | 0.0198 | 41% |
| Li–O | 1.982 | 2 | 0.0086 | 0.0088 | 0.0100 | 0.0122 | 0.0162 | 0.0206 | 41% |
| Li–O | 1.985 | 2 | 0.0085 | 0.0087 | 0.0099 | 0.0120 | 0.0159 | 0.0202 | 40% |
| Li–O | 1.988 | 2 | 0.0087 | 0.0089 | 0.0102 | 0.0125 | 0.0166 | 0.0211 | 40% |
| Li–O | 2.018 | 2 | 0.0088 | 0.0092 | 0.0109 | 0.0137 | 0.0184 | 0.0236 | 54% |
| Li–O | 2.026 | 2 | 0.0089 | 0.0092 | 0.0110 | 0.0138 | 0.0186 | 0.0238 | 53% |
| Li–O | 2.043 | 2 | 0.0097 | 0.0102 | 0.0125 | 0.0158 | 0.0217 | 0.0279 | 40% |
| Li–O | 2.045 | 2 | 0.0092 | 0.0096 | 0.0117 | 0.0148 | 0.0202 | 0.0259 | 49% |
| Li–O | 2.051 | 2 | 0.0092 | 0.0096 | 0.0117 | 0.0148 | 0.0202 | 0.0259 | 48% |
| Li–O | 2.053 | 2 | 0.0099 | 0.0104 | 0.0129 | 0.0165 | 0.0227 | 0.0293 | 39% |
| Li–O | 2.053 | 2 | 0.0100 | 0.0105 | 0.0129 | 0.0165 | 0.0227 | 0.0293 | 39% |
| Li–O | 2.055 | 2 | 0.0099 | 0.0104 | 0.0128 | 0.0163 | 0.0223 | 0.0287 | 44% |
| Li–O | 2.058 | 2 | 0.0101 | 0.0106 | 0.0132 | 0.0169 | 0.0233 | 0.0300 | 38% |
| Li–O | 2.058 | 2 | 0.0099 | 0.0104 | 0.0129 | 0.0164 | 0.0225 | 0.0290 | 43% |
| Li–O | 2.059 | 2 | 0.0101 | 0.0106 | 0.0131 | 0.0167 | 0.0229 | 0.0296 | 43% |
| Li–O | 2.061 | 2 | 0.0101 | 0.0106 | 0.0132 | 0.0168 | 0.0232 | 0.0299 | 42% |
| Li–O | 2.073 | 2 | 0.0103 | 0.0109 | 0.0137 | 0.0177 | 0.0244 | 0.0315 | 42% |
| Li–O | 2.077 | 2 | 0.0104 | 0.0110 | 0.0139 | 0.0180 | 0.0249 | 0.0322 | 43% |
| Li–O | 2.077 | 2 | 0.0104 | 0.0110 | 0.0138 | 0.0178 | 0.0246 | 0.0318 | 40% |
| Li–O | 2.078 | 2 | 0.0104 | 0.0110 | 0.0139 | 0.0179 | 0.0248 | 0.0321 | 41% |
| Li–O | 2.082 | 2 | 0.0089 | 0.0097 | 0.0122 | 0.0156 | 0.0213 | 0.0274 | 41% |
| Li–O | 2.094 | 2 | 0.0090 | 0.0098 | 0.0125 | 0.0159 | 0.0219 | 0.0281 | 38% |
| Li–O | 2.161 | 2 | 0.0102 | 0.0116 | 0.0155 | 0.0204 | 0.0285 | 0.0370 | 29% |
| Li–O | 2.173 | 2 | 0.0102 | 0.0116 | 0.0156 | 0.0206 | 0.0289 | 0.0374 | 26% |
| Li–O | 2.202 | 2 | 0.0155 | 0.0186 | 0.0277 | 0.0385 | 0.0555 | 0.0729 | −4% |
| Li–O | 2.203 | 2 | 0.0156 | 0.0187 | 0.0278 | 0.0386 | 0.0557 | 0.0732 | −4% |
| Li–O | 2.223 | 2 | 0.0157 | 0.0189 | 0.0283 | 0.0393 | 0.0567 | 0.0746 | −6% |
| Li–O | 2.227 | 2 | 0.0159 | 0.0192 | 0.0287 | 0.0399 | 0.0577 | 0.0759 | −7% |
| Li–O | 2.315 | 2 | 0.0122 | 0.0144 | 0.0204 | 0.0276 | 0.0392 | 0.0513 | 10% |
| Li–O | 2.322 | 2 | 0.0122 | 0.0144 | 0.0204 | 0.0276 | 0.0393 | 0.0514 | 9% |
| Li–O | 2.334 | 2 | 0.0122 | 0.0145 | 0.0208 | 0.0282 | 0.0402 | 0.0526 | 7% |
| Li–O | 2.334 | 2 | 0.0123 | 0.0147 | 0.0210 | 0.0286 | 0.0407 | 0.0533 | 7% |
| N–O | 1.239 | 2 | 0.0016 | 0.0016 | 0.0016 | 0.0017 | 0.0017 | 0.0018 | 91% |
| N–O | 1.240 | 2 | 0.0016 | 0.0016 | 0.0016 | 0.0017 | 0.0017 | 0.0018 | 91% |
| N–O | 1.241 | 2 | 0.0016 | 0.0016 | 0.0016 | 0.0017 | 0.0017 | 0.0018 | 91% |
| N–O | 1.242 | 2 | 0.0016 | 0.0016 | 0.0017 | 0.0017 | 0.0017 | 0.0018 | 91% |
| N–O | 1.244 | 2 | 0.0017 | 0.0017 | 0.0017 | 0.0017 | 0.0017 | 0.0018 | 91% |
| N–O | 1.245 | 2 | 0.0017 | 0.0017 | 0.0017 | 0.0017 | 0.0017 | 0.0018 | 91% |
| N–O | 1.245 | 2 | 0.0017 | 0.0017 | 0.0017 | 0.0017 | 0.0017 | 0.0019 | 91% |
| N–O | 1.246 | 2 | 0.0017 | 0.0017 | 0.0017 | 0.0017 | 0.0017 | 0.0019 | 91% |
| N–O | 1.249 | 2 | 0.0017 | 0.0017 | 0.0017 | 0.0017 | 0.0018 | 0.0019 | 92% |
| N–O | 1.251 | 2 | 0.0017 | 0.0017 | 0.0017 | 0.0017 | 0.0018 | 0.0019 | 92% |
| N–O | 1.252 | 2 | 0.0017 | 0.0017 | 0.0017 | 0.0017 | 0.0018 | 0.0019 | 91% |
| N–O | 1.254 | 2 | 0.0017 | 0.0017 | 0.0017 | 0.0018 | 0.0018 | 0.0020 | 91% |
| Mg–O | 1.994 | 2 | 0.0037 | 0.0038 | 0.0042 | 0.0049 | 0.0064 | 0.0080 | 66% |
| Mg–O | 1.994 | 2 | 0.0037 | 0.0038 | 0.0042 | 0.0050 | 0.0064 | 0.0081 | 65% |
| Mg–O | 1.996 | 2 | 0.0037 | 0.0038 | 0.0042 | 0.0049 | 0.0063 | 0.0079 | 64% |
| Mg–O | 1.996 | 2 | 0.0037 | 0.0038 | 0.0042 | 0.0049 | 0.0063 | 0.0079 | 64% |
| Mg–O | 1.997 | 2 | 0.0037 | 0.0038 | 0.0042 | 0.0050 | 0.0064 | 0.0081 | 67% |
| Mg–O | 1.998 | 2 | 0.0038 | 0.0038 | 0.0042 | 0.0050 | 0.0064 | 0.0081 | 68% |
| Mg–O | 2.000 | 2 | 0.0037 | 0.0038 | 0.0042 | 0.0049 | 0.0064 | 0.0080 | 63% |
| Mg–O | 2.000 | 2 | 0.0037 | 0.0038 | 0.0042 | 0.0049 | 0.0064 | 0.0080 | 63% |

Where a shell is narrow, a measurement sees its thermal σ² and the static variance of its lengths added together. By kind, and split at any gap of over 0.2 Å, these are:

| Pair | Contacts in the primitive cell | Mean length (Å) | Static variance (Å²) | Thermal σ² at 20 K (Å²) | At 300 K | Range of lengths (Å) | Range of σ² at 300 K |
| --- | --- | --- | --- | --- | --- | --- | --- |
| Li–Li from 2.35 Å | 4 | 2.353 | 0.0000 | 0.0102 | 0.0133 | 2.350 to 2.355 | 0.0133 to 0.0134 |
| Li–Li from 2.66 Å | 4 | 2.700 | 0.0004 | 0.0160 | 0.0304 | 2.664 to 2.714 | 0.0286 to 0.0312 |
| Li–Li from 2.97 Å | 28 | 3.057 | 0.0014 | 0.0141 | 0.0250 | 2.969 to 3.104 | 0.0193 to 0.0318 |
| Li–O | 80 | 2.075 | 0.0135 | 0.0101 | 0.0184 | 1.902 to 2.334 | 0.0093 to 0.0399 |
| N–O | 24 | 1.246 | 0.0000 | 0.0017 | 0.0017 | 1.239 to 1.254 | 0.0017 to 0.0018 |
| Mg–O | 16 | 1.997 | 0.0000 | 0.0037 | 0.0049 | 1.994 to 2.000 | 0.0049 to 0.0050 |

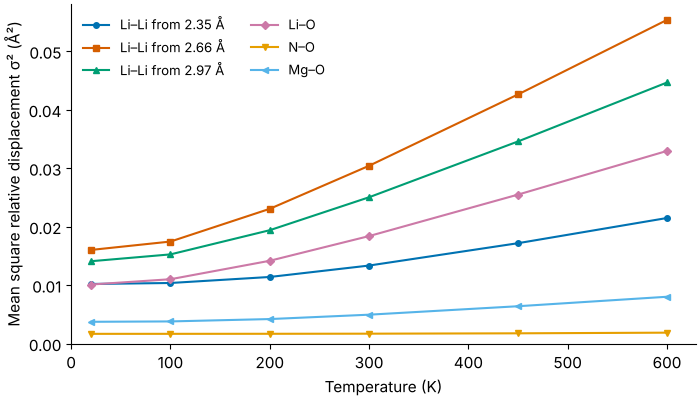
The mean σ² of each kind of near contact in ordering F1-1. A stiff bond has a small value that rises slowly.

### Pair distribution

Every pair within 13.5 Å adds a Gaussian of variance σ² at its distance. With ρᵢⱼ(r) the pairs of two elements per Å and per atom, each counted from both of its atoms, ρ the atoms per Å³ and w an element's weight, G(r) = Σ wᵢ·wⱼ·ρᵢⱼ(r)/(⟨w⟩²·r) − 4πr·ρ. Here ρ = 1/9.510. For X-rays w is taken as the atomic number, and for neutrons it is the natural element's scattering length in pymatgen's table. That length is negative for Li, whose pairs with the other elements give negative peaks. At 300 K, in 1/Å²:

| r (Å) | X-rays | neutrons |
| --- | --- | --- |
| 1.20 | 2.64 | 9.20 |
| 1.30 | 1.32 | 6.03 |
| 1.40 | −1.84 | −1.83 |
| 1.50 | −1.98 | −1.98 |
| 1.60 | −2.11 | −2.12 |
| 1.70 | −2.16 | −2.35 |
| 1.80 | −1.83 | −2.89 |
| 1.90 | 0.02 | −2.93 |
| 2.00 | 2.24 | −1.99 |
| 2.10 | 1.86 | −0.61 |
| 2.20 | 0.81 | −0.04 |
| 2.30 | −2.42 | −3.46 |
| 2.40 | −2.62 | −3.53 |
| 2.50 | −2.38 | −3.52 |
| 2.60 | −1.68 | −2.77 |
| 2.70 | −0.20 | −1.03 |
| 2.80 | 0.76 | 0.39 |
| 2.90 | 1.74 | 1.64 |
| 3.00 | 3.08 | 3.57 |
| 3.10 | 3.21 | 4.90 |
| 3.20 | 1.57 | 3.76 |
| 3.30 | −0.02 | 1.94 |
| 3.40 | −0.76 | 0.56 |
| 3.50 | −0.87 | −0.34 |
| 3.60 | −0.63 | −0.82 |
| 3.70 | 0.15 | −0.52 |
| 3.80 | 0.80 | 0.31 |
| 3.90 | 0.45 | 0.77 |
| 4.00 | −0.49 | 0.33 |
| 4.10 | −1.35 | −0.36 |
| 4.20 | −1.57 | −0.31 |
| 4.30 | −1.32 | −0.62 |
| 4.40 | −0.91 | −1.61 |
| 4.50 | −0.38 | −1.87 |
| 4.60 | 0.08 | −1.46 |
| 4.70 | 0.77 | −0.97 |
| 4.80 | 1.20 | −0.45 |
| 4.90 | 0.66 | −0.15 |
| 5.00 | 0.27 | 0.30 |
| 5.10 | 1.00 | 1.49 |
| 5.20 | 1.41 | 2.33 |
| 5.30 | 0.69 | 2.19 |
| 5.40 | −0.15 | 1.84 |
| 5.50 | −0.78 | 1.20 |
| 5.60 | −1.14 | 0.24 |
| 5.70 | −1.06 | 0.02 |
| 5.80 | −0.57 | 1.01 |
| 5.90 | −0.12 | 2.02 |
| 6.00 | 0.12 | 2.15 |
| 6.10 | 0.35 | 1.47 |
| 6.20 | 0.41 | 0.20 |
| 6.30 | 0.47 | −0.99 |
| 6.40 | 0.74 | −1.58 |
| 6.50 | 0.71 | −1.82 |
| 6.60 | 0.40 | −1.61 |
| 6.70 | 0.41 | −0.84 |
| 6.80 | 0.67 | 0.06 |
| 6.90 | 0.52 | 0.15 |
| 7.00 | −0.05 | −0.69 |
| 7.10 | −0.50 | −1.56 |
| 7.20 | −0.75 | −1.93 |
| 7.30 | −1.07 | −2.14 |
| 7.40 | −1.53 | −2.51 |
| 7.50 | −1.71 | −2.52 |
| 7.60 | −1.32 | −2.07 |
| 7.70 | −0.48 | −1.49 |
| 7.80 | 0.11 | −1.11 |
| 7.90 | 0.17 | −0.62 |
| 8.00 | 0.52 | 0.75 |

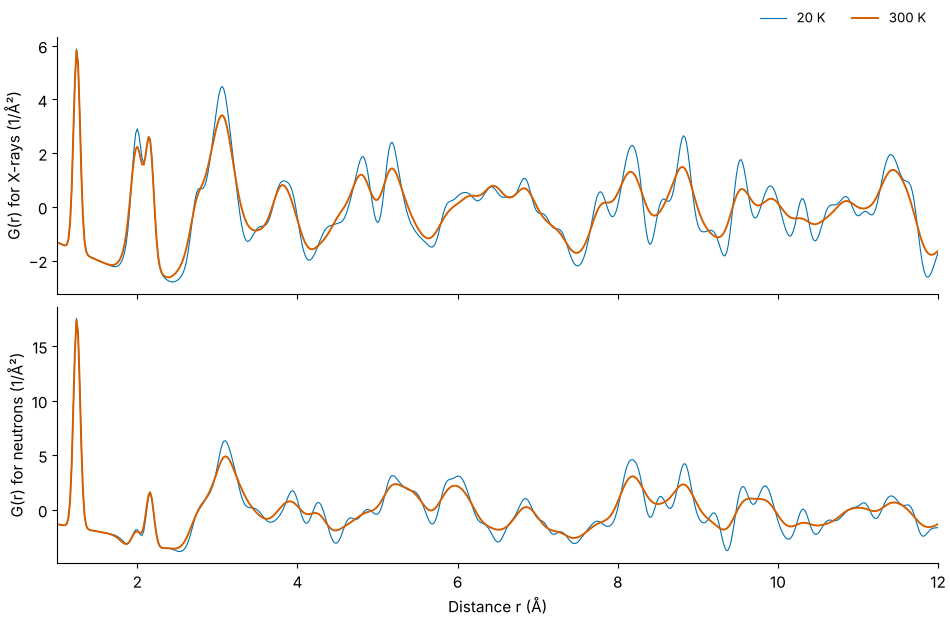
The reduced pair distribution function of ordering F1-1 at 20 and 300 K, weighted for X-rays and for neutrons. The peaks' widths come from harmonic vibration alone, with no instrument's blur.

### Kinetic energies and isotopes

An atom's kinetic energy K is half of its share of every mode's energy, and its mean force constant is its mass times its mean square angular frequency. K exceeds the classical 3kT/2 by an amount that, when hot, goes as the force constant over the mass, so among one element's sites the stiffest draws the heavy isotopes most. Modes too soft to count elsewhere are given their classical energy here. For a nominal isotope one unit heavier than the element's mean mass m, whether or not it has one, ln β = (K/kT − 3/2)/(m + 1), to first order in the mass. For the first site below at 300 K that is (50.750/25.852 − 1.5)/(6.94 + 1) = 58.32×10⁻³. Between two phases at equilibrium the difference of their 1000 ln β is the vibrational part of the fractionation, per thousand. In the heaviest elements the nucleus's size matters more.

| Element | Atoms | Nearest neighbour (Å) | K at 20 K (meV) | K at 300 K | K at 600 K | Force constant (N/m) | 1000 ln β at 300 K | At 600 K |
| --- | --- | --- | --- | --- | --- | --- | --- | --- |
| Li | 2 | 1.942 | 37.200 | 50.750 | 83.909 | 72 | 58.32 | 15.47 |
| Li | 2 | 1.943 | 37.602 | 50.939 | 84.011 | 73 | 59.25 | 15.72 |
| Li | 2 | 1.974 | 34.124 | 49.445 | 83.211 | 64 | 51.96 | 13.77 |
| Li | 2 | 2.053 | 30.970 | 47.132 | 81.927 | 49 | 40.70 | 10.65 |
| Li | 2 | 1.902 | 37.565 | 50.936 | 84.012 | 73 | 59.23 | 15.73 |
| Li | 2 | 2.043 | 31.104 | 47.200 | 81.963 | 49 | 41.03 | 10.74 |
| Li | 2 | 1.975 | 34.131 | 49.440 | 83.208 | 64 | 51.94 | 13.77 |
| Li | 2 | 1.903 | 37.767 | 51.022 | 84.057 | 73 | 59.65 | 15.84 |
| N | 2 | 1.240 | 90.546 | 97.564 | 116.506 | 1008 | 151.53 | 50.20 |
| N | 2 | 1.242 | 90.621 | 97.619 | 116.548 | 1009 | 151.67 | 50.25 |
| N | 2 | 1.239 | 90.494 | 97.500 | 116.451 | 1006 | 151.36 | 50.13 |
| N | 2 | 1.241 | 90.558 | 97.547 | 116.485 | 1007 | 151.48 | 50.17 |
| O | 2 | 1.246 | 46.138 | 61.803 | 91.715 | 399 | 52.39 | 16.11 |
| O | 2 | 1.902 | 38.220 | 51.722 | 84.471 | 180 | 29.45 | 7.87 |
| O | 2 | 1.245 | 46.087 | 61.800 | 91.722 | 399 | 52.39 | 16.12 |
| O | 2 | 1.903 | 38.251 | 51.716 | 84.465 | 180 | 29.44 | 7.86 |
| O | 2 | 1.254 | 45.037 | 61.329 | 91.376 | 388 | 51.32 | 15.72 |
| O | 2 | 1.239 | 46.651 | 62.636 | 92.353 | 419 | 54.29 | 16.84 |
| O | 2 | 1.241 | 46.929 | 62.703 | 92.362 | 419 | 54.44 | 16.85 |
| O | 2 | 1.251 | 44.889 | 61.397 | 91.461 | 391 | 51.47 | 15.82 |
| O | 2 | 1.245 | 46.330 | 61.927 | 91.801 | 401 | 52.68 | 16.21 |
| O | 2 | 1.943 | 38.316 | 51.697 | 84.446 | 179 | 29.40 | 7.84 |
| O | 2 | 1.249 | 44.848 | 61.398 | 91.483 | 392 | 51.47 | 15.85 |
| O | 2 | 1.242 | 46.871 | 62.667 | 92.329 | 417 | 54.36 | 16.81 |
| O | 2 | 1.942 | 38.273 | 51.684 | 84.439 | 179 | 29.37 | 7.83 |
| O | 2 | 1.240 | 46.544 | 62.588 | 92.315 | 418 | 54.18 | 16.79 |
| O | 2 | 1.244 | 46.226 | 61.902 | 91.796 | 401 | 52.62 | 16.20 |
| O | 2 | 1.252 | 44.985 | 61.311 | 91.381 | 388 | 51.27 | 15.73 |
| Mg | 2 | 1.994 | 32.801 | 49.056 | 83.025 | 216 | 15.71 | 4.18 |
| Mg | 2 | 1.994 | 32.787 | 49.048 | 83.020 | 216 | 15.70 | 4.18 |

## Ordering F1-4

The phonons are the learned potential's, from a supercell of 3420 atoms and a mesh of 8×6×4 wave vectors. Distances are those of its static structure, with no thermal expansion.

### Near contacts

Each row is a set of contacts that symmetry makes equal, in the first shell of its two elements. Two elements are listed if their shortest distance is within 1.25 times the larger of their nearest-neighbour distances. A shell ends at the widest gap in their distances that begins within 1.35 times the shortest. σ² is in Å². The last column is the share of the two atoms' separate motion at 300 K that their moving together removes.

| Pair | Length (Å) | In the primitive cell | σ² at 20 K | σ² at 100 K | σ² at 200 K | σ² at 300 K | σ² at 450 K | σ² at 600 K | Correlation |
| --- | --- | --- | --- | --- | --- | --- | --- | --- | --- |
| Li–Li | 2.319 | 1 | 0.0100 | 0.0101 | 0.0111 | 0.0130 | 0.0167 | 0.0208 | 52% |
| Li–Li | 2.337 | 1 | 0.0103 | 0.0104 | 0.0115 | 0.0135 | 0.0174 | 0.0218 | 54% |
| Li–Li | 2.366 | 1 | 0.0101 | 0.0102 | 0.0112 | 0.0130 | 0.0167 | 0.0209 | 50% |
| Li–Li | 2.370 | 1 | 0.0101 | 0.0103 | 0.0112 | 0.0131 | 0.0168 | 0.0210 | 50% |
| Li–Li | 2.488 | 1 | 0.0122 | 0.0126 | 0.0148 | 0.0183 | 0.0245 | 0.0313 | 47% |
| Li–Li | 2.526 | 1 | 0.0127 | 0.0131 | 0.0156 | 0.0194 | 0.0261 | 0.0334 | 45% |
| Li–Li | 2.538 | 1 | 0.0126 | 0.0130 | 0.0154 | 0.0192 | 0.0258 | 0.0330 | 44% |
| Li–Li | 2.541 | 1 | 0.0126 | 0.0131 | 0.0155 | 0.0193 | 0.0261 | 0.0333 | 46% |
| Li–O | 1.901 | 1 | 0.0072 | 0.0072 | 0.0078 | 0.0090 | 0.0115 | 0.0144 | 51% |
| Li–O | 1.902 | 1 | 0.0072 | 0.0073 | 0.0078 | 0.0091 | 0.0116 | 0.0144 | 51% |
| Li–O | 1.904 | 1 | 0.0071 | 0.0072 | 0.0079 | 0.0092 | 0.0117 | 0.0146 | 50% |
| Li–O | 1.911 | 1 | 0.0073 | 0.0074 | 0.0082 | 0.0096 | 0.0123 | 0.0155 | 47% |
| Li–O | 1.932 | 1 | 0.0077 | 0.0077 | 0.0085 | 0.0100 | 0.0130 | 0.0163 | 48% |
| Li–O | 1.937 | 1 | 0.0078 | 0.0078 | 0.0086 | 0.0102 | 0.0132 | 0.0166 | 48% |
| Li–O | 1.942 | 1 | 0.0077 | 0.0078 | 0.0088 | 0.0104 | 0.0136 | 0.0171 | 44% |
| Li–O | 1.947 | 1 | 0.0081 | 0.0082 | 0.0092 | 0.0110 | 0.0145 | 0.0183 | 47% |
| Li–O | 1.954 | 1 | 0.0081 | 0.0082 | 0.0093 | 0.0111 | 0.0146 | 0.0185 | 44% |
| Li–O | 1.954 | 1 | 0.0083 | 0.0084 | 0.0097 | 0.0117 | 0.0155 | 0.0196 | 43% |
| Li–O | 1.954 | 1 | 0.0082 | 0.0084 | 0.0096 | 0.0117 | 0.0154 | 0.0195 | 42% |
| Li–O | 1.955 | 1 | 0.0084 | 0.0085 | 0.0096 | 0.0116 | 0.0153 | 0.0193 | 43% |
| Li–O | 1.965 | 1 | 0.0087 | 0.0090 | 0.0106 | 0.0131 | 0.0176 | 0.0224 | 39% |
| Li–O | 1.967 | 1 | 0.0082 | 0.0084 | 0.0095 | 0.0115 | 0.0151 | 0.0191 | 40% |
| Li–O | 1.967 | 1 | 0.0087 | 0.0090 | 0.0106 | 0.0131 | 0.0176 | 0.0225 | 38% |
| Li–O | 1.969 | 1 | 0.0083 | 0.0085 | 0.0097 | 0.0117 | 0.0155 | 0.0196 | 39% |
| Li–O | 1.971 | 1 | 0.0082 | 0.0084 | 0.0095 | 0.0114 | 0.0151 | 0.0191 | 40% |
| Li–O | 1.975 | 1 | 0.0083 | 0.0085 | 0.0096 | 0.0116 | 0.0153 | 0.0194 | 42% |
| Li–O | 1.976 | 1 | 0.0083 | 0.0085 | 0.0097 | 0.0117 | 0.0155 | 0.0196 | 41% |
| Li–O | 1.979 | 1 | 0.0083 | 0.0085 | 0.0096 | 0.0116 | 0.0154 | 0.0195 | 40% |
| Li–O | 1.983 | 1 | 0.0083 | 0.0085 | 0.0096 | 0.0116 | 0.0154 | 0.0195 | 41% |
| Li–O | 1.985 | 1 | 0.0084 | 0.0086 | 0.0098 | 0.0119 | 0.0158 | 0.0200 | 43% |
| Li–O | 1.986 | 1 | 0.0086 | 0.0088 | 0.0101 | 0.0123 | 0.0164 | 0.0208 | 40% |
| Li–O | 2.002 | 1 | 0.0090 | 0.0092 | 0.0107 | 0.0132 | 0.0177 | 0.0225 | 39% |
| Li–O | 2.011 | 1 | 0.0085 | 0.0088 | 0.0104 | 0.0129 | 0.0174 | 0.0221 | 55% |
| Li–O | 2.013 | 1 | 0.0090 | 0.0094 | 0.0111 | 0.0137 | 0.0185 | 0.0236 | 34% |
| Li–O | 2.014 | 1 | 0.0088 | 0.0091 | 0.0108 | 0.0135 | 0.0182 | 0.0233 | 56% |
| Li–O | 2.015 | 1 | 0.0091 | 0.0094 | 0.0112 | 0.0139 | 0.0187 | 0.0239 | 34% |
| Li–O | 2.021 | 1 | 0.0089 | 0.0092 | 0.0109 | 0.0136 | 0.0184 | 0.0235 | 56% |
| Li–O | 2.026 | 1 | 0.0089 | 0.0092 | 0.0110 | 0.0137 | 0.0186 | 0.0237 | 53% |
| Li–O | 2.037 | 1 | 0.0088 | 0.0092 | 0.0111 | 0.0139 | 0.0188 | 0.0240 | 50% |
| Li–O | 2.042 | 1 | 0.0098 | 0.0103 | 0.0126 | 0.0160 | 0.0220 | 0.0283 | 41% |
| Li–O | 2.045 | 1 | 0.0097 | 0.0102 | 0.0125 | 0.0159 | 0.0217 | 0.0279 | 40% |
| Li–O | 2.048 | 1 | 0.0098 | 0.0102 | 0.0125 | 0.0158 | 0.0217 | 0.0279 | 45% |
| Li–O | 2.049 | 1 | 0.0083 | 0.0089 | 0.0109 | 0.0136 | 0.0184 | 0.0235 | 49% |
| Li–O | 2.051 | 1 | 0.0098 | 0.0103 | 0.0127 | 0.0162 | 0.0223 | 0.0287 | 39% |
| Li–O | 2.053 | 1 | 0.0099 | 0.0103 | 0.0127 | 0.0161 | 0.0221 | 0.0284 | 44% |
| Li–O | 2.054 | 1 | 0.0093 | 0.0098 | 0.0119 | 0.0151 | 0.0205 | 0.0264 | 49% |
| Li–O | 2.054 | 1 | 0.0100 | 0.0105 | 0.0130 | 0.0167 | 0.0229 | 0.0295 | 40% |
| Li–O | 2.054 | 1 | 0.0099 | 0.0104 | 0.0129 | 0.0165 | 0.0226 | 0.0291 | 39% |
| Li–O | 2.055 | 1 | 0.0100 | 0.0105 | 0.0129 | 0.0164 | 0.0225 | 0.0290 | 44% |
| Li–O | 2.055 | 1 | 0.0102 | 0.0107 | 0.0133 | 0.0171 | 0.0235 | 0.0303 | 39% |
| Li–O | 2.056 | 1 | 0.0099 | 0.0104 | 0.0129 | 0.0165 | 0.0226 | 0.0291 | 39% |
| Li–O | 2.057 | 1 | 0.0093 | 0.0098 | 0.0121 | 0.0153 | 0.0209 | 0.0269 | 47% |
| Li–O | 2.057 | 1 | 0.0099 | 0.0104 | 0.0128 | 0.0163 | 0.0224 | 0.0288 | 44% |
| Li–O | 2.058 | 1 | 0.0099 | 0.0104 | 0.0129 | 0.0165 | 0.0226 | 0.0291 | 46% |
| Li–O | 2.059 | 1 | 0.0099 | 0.0104 | 0.0128 | 0.0164 | 0.0225 | 0.0289 | 43% |
| Li–O | 2.060 | 1 | 0.0100 | 0.0105 | 0.0130 | 0.0167 | 0.0229 | 0.0295 | 45% |
| Li–O | 2.060 | 1 | 0.0102 | 0.0107 | 0.0133 | 0.0170 | 0.0234 | 0.0301 | 43% |
| Li–O | 2.060 | 1 | 0.0093 | 0.0097 | 0.0120 | 0.0152 | 0.0207 | 0.0266 | 46% |
| Li–O | 2.064 | 1 | 0.0103 | 0.0109 | 0.0136 | 0.0175 | 0.0242 | 0.0313 | 38% |
| Li–O | 2.066 | 1 | 0.0100 | 0.0105 | 0.0131 | 0.0168 | 0.0231 | 0.0298 | 43% |
| Li–O | 2.067 | 1 | 0.0102 | 0.0107 | 0.0134 | 0.0171 | 0.0236 | 0.0304 | 42% |
| Li–O | 2.068 | 1 | 0.0101 | 0.0107 | 0.0134 | 0.0172 | 0.0237 | 0.0306 | 43% |
| Li–O | 2.076 | 1 | 0.0105 | 0.0111 | 0.0140 | 0.0181 | 0.0251 | 0.0324 | 40% |
| Li–O | 2.079 | 1 | 0.0105 | 0.0111 | 0.0140 | 0.0181 | 0.0251 | 0.0325 | 43% |
| Li–O | 2.087 | 1 | 0.0109 | 0.0115 | 0.0147 | 0.0191 | 0.0266 | 0.0344 | 43% |
| Li–O | 2.092 | 1 | 0.0107 | 0.0114 | 0.0146 | 0.0190 | 0.0264 | 0.0341 | 40% |
| Li–O | 2.097 | 1 | 0.0093 | 0.0103 | 0.0131 | 0.0169 | 0.0233 | 0.0301 | 39% |
| Li–O | 2.103 | 1 | 0.0111 | 0.0119 | 0.0154 | 0.0201 | 0.0281 | 0.0364 | 38% |
| Li–O | 2.107 | 1 | 0.0094 | 0.0103 | 0.0132 | 0.0170 | 0.0235 | 0.0303 | 37% |
| Li–O | 2.115 | 1 | 0.0095 | 0.0104 | 0.0133 | 0.0172 | 0.0237 | 0.0305 | 39% |
| Li–O | 2.133 | 1 | 0.0097 | 0.0108 | 0.0142 | 0.0186 | 0.0258 | 0.0334 | 31% |
| Li–O | 2.136 | 1 | 0.0096 | 0.0108 | 0.0141 | 0.0184 | 0.0255 | 0.0330 | 35% |
| Li–O | 2.150 | 1 | 0.0098 | 0.0109 | 0.0144 | 0.0188 | 0.0262 | 0.0339 | 31% |
| Li–O | 2.165 | 1 | 0.0133 | 0.0152 | 0.0214 | 0.0290 | 0.0413 | 0.0541 | 5% |
| Li–O | 2.167 | 1 | 0.0133 | 0.0152 | 0.0214 | 0.0290 | 0.0413 | 0.0540 | 5% |
| Li–O | 2.216 | 1 | 0.0109 | 0.0128 | 0.0177 | 0.0237 | 0.0334 | 0.0436 | 19% |
| Li–O | 2.229 | 1 | 0.0112 | 0.0128 | 0.0176 | 0.0235 | 0.0332 | 0.0432 | 17% |
| Li–O | 2.232 | 1 | 0.0112 | 0.0130 | 0.0179 | 0.0239 | 0.0338 | 0.0440 | 17% |
| Li–O | 2.242 | 1 | 0.0141 | 0.0164 | 0.0236 | 0.0323 | 0.0462 | 0.0606 | −4% |
| Li–O | 2.242 | 1 | 0.0142 | 0.0165 | 0.0236 | 0.0324 | 0.0463 | 0.0607 | −5% |
| Li–O | 2.282 | 1 | 0.0121 | 0.0142 | 0.0199 | 0.0270 | 0.0383 | 0.0501 | 13% |
| Li–O | 2.282 | 1 | 0.0121 | 0.0144 | 0.0204 | 0.0277 | 0.0394 | 0.0515 | 11% |
| Li–O | 2.361 | 1 | 0.0123 | 0.0144 | 0.0204 | 0.0277 | 0.0394 | 0.0515 | 9% |
| Li–O | 2.385 | 1 | 0.0123 | 0.0145 | 0.0207 | 0.0281 | 0.0401 | 0.0524 | 7% |
| Li–O | 2.428 | 1 | 0.0124 | 0.0145 | 0.0205 | 0.0277 | 0.0394 | 0.0516 | 11% |
| Li–O | 2.433 | 1 | 0.0123 | 0.0144 | 0.0205 | 0.0277 | 0.0395 | 0.0516 | 11% |
| Li–O | 2.487 | 1 | 0.0133 | 0.0155 | 0.0220 | 0.0299 | 0.0426 | 0.0558 | −10% |
| Li–O | 2.516 | 1 | 0.0129 | 0.0147 | 0.0204 | 0.0275 | 0.0391 | 0.0510 | −7% |
| N–O | 1.239 | 1 | 0.0016 | 0.0016 | 0.0016 | 0.0016 | 0.0017 | 0.0018 | 91% |
| N–O | 1.239 | 1 | 0.0016 | 0.0016 | 0.0016 | 0.0017 | 0.0017 | 0.0018 | 91% |
| N–O | 1.239 | 1 | 0.0016 | 0.0016 | 0.0016 | 0.0016 | 0.0017 | 0.0018 | 91% |
| N–O | 1.240 | 1 | 0.0016 | 0.0016 | 0.0016 | 0.0017 | 0.0017 | 0.0018 | 91% |
| N–O | 1.242 | 1 | 0.0016 | 0.0016 | 0.0016 | 0.0017 | 0.0017 | 0.0018 | 91% |
| N–O | 1.242 | 1 | 0.0016 | 0.0016 | 0.0016 | 0.0017 | 0.0017 | 0.0018 | 91% |
| N–O | 1.244 | 1 | 0.0017 | 0.0017 | 0.0017 | 0.0017 | 0.0017 | 0.0018 | 91% |
| N–O | 1.244 | 1 | 0.0017 | 0.0017 | 0.0017 | 0.0017 | 0.0017 | 0.0018 | 91% |
| N–O | 1.244 | 1 | 0.0017 | 0.0017 | 0.0017 | 0.0017 | 0.0017 | 0.0018 | 91% |
| N–O | 1.244 | 1 | 0.0017 | 0.0017 | 0.0017 | 0.0017 | 0.0017 | 0.0018 | 91% |
| N–O | 1.245 | 1 | 0.0017 | 0.0017 | 0.0017 | 0.0017 | 0.0017 | 0.0019 | 91% |
| N–O | 1.245 | 1 | 0.0017 | 0.0017 | 0.0017 | 0.0017 | 0.0017 | 0.0018 | 91% |
| N–O | 1.245 | 1 | 0.0017 | 0.0017 | 0.0017 | 0.0017 | 0.0017 | 0.0018 | 91% |
| N–O | 1.246 | 1 | 0.0017 | 0.0017 | 0.0017 | 0.0017 | 0.0017 | 0.0019 | 91% |
| N–O | 1.247 | 1 | 0.0017 | 0.0017 | 0.0017 | 0.0017 | 0.0017 | 0.0019 | 91% |
| N–O | 1.248 | 1 | 0.0017 | 0.0017 | 0.0017 | 0.0017 | 0.0018 | 0.0019 | 92% |
| N–O | 1.248 | 1 | 0.0017 | 0.0017 | 0.0017 | 0.0017 | 0.0018 | 0.0019 | 91% |
| N–O | 1.250 | 1 | 0.0017 | 0.0017 | 0.0017 | 0.0017 | 0.0018 | 0.0019 | 92% |
| N–O | 1.250 | 1 | 0.0017 | 0.0017 | 0.0017 | 0.0017 | 0.0018 | 0.0019 | 92% |
| N–O | 1.250 | 1 | 0.0017 | 0.0017 | 0.0017 | 0.0017 | 0.0018 | 0.0019 | 92% |
| N–O | 1.251 | 1 | 0.0017 | 0.0017 | 0.0017 | 0.0017 | 0.0018 | 0.0019 | 92% |
| N–O | 1.252 | 1 | 0.0017 | 0.0017 | 0.0017 | 0.0017 | 0.0018 | 0.0020 | 92% |
| N–O | 1.253 | 1 | 0.0017 | 0.0017 | 0.0017 | 0.0017 | 0.0018 | 0.0020 | 92% |
| N–O | 1.254 | 1 | 0.0017 | 0.0017 | 0.0017 | 0.0018 | 0.0018 | 0.0020 | 92% |
| Mg–O | 1.946 | 1 | 0.0032 | 0.0032 | 0.0035 | 0.0039 | 0.0049 | 0.0060 | 67% |
| Mg–O | 1.955 | 1 | 0.0033 | 0.0033 | 0.0036 | 0.0041 | 0.0051 | 0.0063 | 68% |
| Mg–O | 1.994 | 1 | 0.0037 | 0.0038 | 0.0042 | 0.0049 | 0.0063 | 0.0079 | 67% |
| Mg–O | 1.995 | 1 | 0.0037 | 0.0038 | 0.0042 | 0.0050 | 0.0064 | 0.0081 | 65% |
| Mg–O | 1.996 | 1 | 0.0037 | 0.0038 | 0.0041 | 0.0049 | 0.0063 | 0.0079 | 67% |
| Mg–O | 1.998 | 1 | 0.0037 | 0.0038 | 0.0042 | 0.0049 | 0.0064 | 0.0080 | 66% |
| Mg–O | 2.001 | 1 | 0.0038 | 0.0039 | 0.0043 | 0.0051 | 0.0066 | 0.0082 | 68% |
| Mg–O | 2.003 | 1 | 0.0038 | 0.0038 | 0.0042 | 0.0050 | 0.0065 | 0.0081 | 66% |
| Mg–O | 2.003 | 1 | 0.0038 | 0.0038 | 0.0043 | 0.0050 | 0.0065 | 0.0082 | 65% |
| Mg–O | 2.007 | 1 | 0.0038 | 0.0039 | 0.0043 | 0.0051 | 0.0066 | 0.0083 | 66% |
| Mg–O | 2.011 | 1 | 0.0038 | 0.0039 | 0.0043 | 0.0051 | 0.0066 | 0.0083 | 63% |
| Mg–O | 2.011 | 1 | 0.0039 | 0.0039 | 0.0044 | 0.0052 | 0.0068 | 0.0085 | 64% |
| Mg–O | 2.011 | 1 | 0.0039 | 0.0039 | 0.0044 | 0.0052 | 0.0068 | 0.0085 | 64% |
| Mg–O | 2.012 | 1 | 0.0039 | 0.0039 | 0.0043 | 0.0051 | 0.0067 | 0.0084 | 62% |
| Mg–O | 2.020 | 1 | 0.0039 | 0.0040 | 0.0045 | 0.0054 | 0.0070 | 0.0089 | 63% |
| Mg–O | 2.038 | 1 | 0.0041 | 0.0042 | 0.0048 | 0.0058 | 0.0077 | 0.0098 | 61% |

Where a shell is narrow, a measurement sees its thermal σ² and the static variance of its lengths added together. By kind, and split at any gap of over 0.2 Å, these are:

| Pair | Contacts in the primitive cell | Mean length (Å) | Static variance (Å²) | Thermal σ² at 20 K (Å²) | At 300 K | Range of lengths (Å) | Range of σ² at 300 K |
| --- | --- | --- | --- | --- | --- | --- | --- |
| Li–Li | 8 | 2.436 | 0.0081 | 0.0113 | 0.0161 | 2.319 to 2.541 | 0.0130 to 0.0194 |
| Li–O | 80 | 2.077 | 0.0179 | 0.0098 | 0.0170 | 1.901 to 2.516 | 0.0090 to 0.0324 |
| N–O | 24 | 1.246 | 0.0000 | 0.0017 | 0.0017 | 1.239 to 1.254 | 0.0016 to 0.0018 |
| Mg–O | 16 | 2.000 | 0.0005 | 0.0038 | 0.0050 | 1.946 to 2.038 | 0.0039 to 0.0058 |

### Pair distribution

Every pair within 13.5 Å adds a Gaussian of variance σ² at its distance. With ρᵢⱼ(r) the pairs of two elements per Å and per atom, each counted from both of its atoms, ρ the atoms per Å³ and w an element's weight, G(r) = Σ wᵢ·wⱼ·ρᵢⱼ(r)/(⟨w⟩²·r) − 4πr·ρ. Here ρ = 1/9.526. For X-rays w is taken as the atomic number, and for neutrons it is the natural element's scattering length in pymatgen's table. That length is negative for Li, whose pairs with the other elements give negative peaks. At 300 K, in 1/Å²:

| r (Å) | X-rays | neutrons |
| --- | --- | --- |
| 1.20 | 2.64 | 9.18 |
| 1.30 | 1.33 | 6.05 |
| 1.40 | −1.84 | −1.83 |
| 1.50 | −1.98 | −1.98 |
| 1.60 | −2.10 | −2.12 |
| 1.70 | −2.16 | −2.34 |
| 1.80 | −1.82 | −2.89 |
| 1.90 | 0.05 | −2.96 |
| 2.00 | 2.12 | −2.14 |
| 2.10 | 1.96 | −0.51 |
| 2.20 | 0.81 | 0.05 |
| 2.30 | −2.45 | −3.41 |
| 2.40 | −2.62 | −3.50 |
| 2.50 | −2.38 | −3.52 |
| 2.60 | −1.84 | −2.82 |
| 2.70 | −0.61 | −1.17 |
| 2.80 | 0.98 | 0.57 |
| 2.90 | 1.87 | 1.71 |
| 3.00 | 3.03 | 3.56 |
| 3.10 | 3.47 | 5.13 |
| 3.20 | 1.80 | 3.92 |
| 3.30 | 0.05 | 1.94 |
| 3.40 | −0.74 | 0.57 |
| 3.50 | −0.76 | −0.15 |
| 3.60 | −0.24 | −0.29 |
| 3.70 | 0.31 | −0.26 |
| 3.80 | 0.41 | −0.04 |
| 3.90 | 0.25 | 0.52 |
| 4.00 | −0.51 | 0.20 |
| 4.10 | −1.37 | −0.43 |
| 4.20 | −1.59 | −0.37 |
| 4.30 | −1.38 | −0.68 |
| 4.40 | −1.00 | −1.59 |
| 4.50 | −0.31 | −1.73 |
| 4.60 | 0.39 | −1.24 |
| 4.70 | 0.84 | −0.96 |
| 4.80 | 1.07 | −0.54 |
| 4.90 | 0.68 | −0.12 |
| 5.00 | 0.31 | 0.31 |
| 5.10 | 0.46 | 0.95 |
| 5.20 | 0.83 | 1.67 |
| 5.30 | 0.78 | 2.08 |
| 5.40 | 0.12 | 1.93 |
| 5.50 | −0.61 | 1.23 |
| 5.60 | −1.07 | 0.26 |
| 5.70 | −1.10 | 0.00 |
| 5.80 | −0.69 | 0.91 |
| 5.90 | −0.17 | 2.01 |
| 6.00 | 0.16 | 2.27 |
| 6.10 | 0.36 | 1.51 |
| 6.20 | 0.46 | 0.18 |
| 6.30 | 0.66 | −0.92 |
| 6.40 | 0.86 | −1.48 |
| 6.50 | 0.70 | −1.66 |
| 6.60 | 0.39 | −1.47 |
| 6.70 | 0.23 | −1.01 |
| 6.80 | 0.20 | −0.48 |
| 6.90 | 0.26 | −0.16 |
| 7.00 | 0.21 | −0.46 |
| 7.10 | −0.16 | −1.24 |
| 7.20 | −0.59 | −1.80 |
| 7.30 | −1.03 | −2.11 |
| 7.40 | −1.57 | −2.50 |
| 7.50 | −1.78 | −2.57 |
| 7.60 | −1.34 | −2.12 |
| 7.70 | −0.45 | −1.50 |
| 7.80 | 0.12 | −1.08 |
| 7.90 | 0.15 | −0.61 |
| 8.00 | 0.48 | 0.70 |

### Kinetic energies and isotopes

An atom's kinetic energy K is half of its share of every mode's energy, and its mean force constant is its mass times its mean square angular frequency. K exceeds the classical 3kT/2 by an amount that, when hot, goes as the force constant over the mass, so among one element's sites the stiffest draws the heavy isotopes most. Modes too soft to count elsewhere are given their classical energy here. For a nominal isotope one unit heavier than the element's mean mass m, whether or not it has one, ln β = (K/kT − 3/2)/(m + 1), to first order in the mass. For the first site below at 300 K that is (50.663/25.852 − 1.5)/(6.94 + 1) = 57.90×10⁻³. Between two phases at equilibrium the difference of their 1000 ln β is the vibrational part of the fractionation, per thousand. In the heaviest elements the nucleus's size matters more.

| Element | Atoms | Nearest neighbour (Å) | K at 20 K (meV) | K at 300 K | K at 600 K | Force constant (N/m) | 1000 ln β at 300 K | At 600 K |
| --- | --- | --- | --- | --- | --- | --- | --- | --- |
| Li | 1 | 1.911 | 37.161 | 50.663 | 83.859 | 71 | 57.90 | 15.35 |
| Li | 1 | 1.954 | 35.911 | 50.022 | 83.509 | 67 | 54.78 | 14.50 |
| Li | 1 | 2.054 | 31.075 | 47.174 | 81.948 | 49 | 40.90 | 10.70 |
| Li | 1 | 1.947 | 37.813 | 51.121 | 84.115 | 74 | 60.13 | 15.98 |
| Li | 1 | 1.954 | 36.281 | 50.184 | 83.595 | 68 | 55.57 | 14.71 |
| Li | 1 | 2.042 | 31.211 | 47.242 | 81.985 | 50 | 41.23 | 10.79 |
| Li | 1 | 1.965 | 36.975 | 50.783 | 83.932 | 72 | 58.48 | 15.53 |
| Li | 1 | 1.904 | 38.158 | 51.282 | 84.203 | 75 | 60.92 | 16.19 |
| Li | 1 | 1.902 | 38.483 | 51.467 | 84.304 | 76 | 61.82 | 16.44 |
| Li | 1 | 1.969 | 35.433 | 50.037 | 83.531 | 67 | 54.85 | 14.56 |
| Li | 1 | 2.048 | 30.652 | 46.997 | 81.856 | 48 | 40.04 | 10.47 |
| Li | 1 | 1.955 | 36.647 | 50.374 | 83.699 | 69 | 56.50 | 14.96 |
| Li | 1 | 1.901 | 38.231 | 51.345 | 84.239 | 75 | 61.23 | 16.28 |
| Li | 1 | 1.967 | 35.438 | 50.030 | 83.527 | 67 | 54.82 | 14.54 |
| Li | 1 | 2.045 | 30.955 | 47.137 | 81.930 | 49 | 40.72 | 10.66 |
| Li | 1 | 1.967 | 37.010 | 50.794 | 83.938 | 72 | 58.54 | 15.54 |
| N | 1 | 1.239 | 90.452 | 97.479 | 116.437 | 1006 | 151.31 | 50.11 |
| N | 1 | 1.239 | 90.320 | 97.356 | 116.335 | 1003 | 150.99 | 49.98 |
| N | 1 | 1.244 | 90.591 | 97.570 | 116.500 | 1007 | 151.54 | 50.19 |
| N | 1 | 1.242 | 90.399 | 97.420 | 116.385 | 1004 | 151.15 | 50.04 |
| N | 1 | 1.244 | 90.652 | 97.639 | 116.562 | 1009 | 151.72 | 50.27 |
| N | 1 | 1.240 | 90.657 | 97.654 | 116.577 | 1010 | 151.76 | 50.29 |
| N | 1 | 1.239 | 90.514 | 97.547 | 116.494 | 1007 | 151.48 | 50.18 |
| N | 1 | 1.242 | 90.725 | 97.705 | 116.616 | 1011 | 151.89 | 50.34 |
| O | 1 | 1.247 | 45.998 | 61.726 | 91.663 | 397 | 52.22 | 16.05 |
| O | 1 | 1.954 | 39.342 | 52.314 | 84.786 | 188 | 30.80 | 8.23 |
| O | 1 | 1.244 | 46.246 | 61.915 | 91.809 | 402 | 52.65 | 16.22 |
| O | 1 | 1.954 | 38.106 | 51.522 | 84.344 | 176 | 29.00 | 7.72 |
| O | 1 | 1.252 | 44.563 | 61.133 | 91.273 | 385 | 50.87 | 15.61 |
| O | 1 | 1.245 | 46.682 | 62.474 | 92.181 | 413 | 53.92 | 16.64 |
| O | 1 | 1.240 | 46.644 | 62.599 | 92.326 | 418 | 54.21 | 16.80 |
| O | 1 | 1.253 | 44.907 | 61.324 | 91.383 | 388 | 51.30 | 15.73 |
| O | 1 | 1.244 | 46.275 | 61.927 | 91.815 | 402 | 52.68 | 16.22 |
| O | 1 | 1.954 | 39.442 | 52.360 | 84.809 | 189 | 30.91 | 8.25 |
| O | 1 | 1.245 | 46.047 | 61.794 | 91.727 | 399 | 52.37 | 16.12 |
| O | 1 | 1.942 | 37.840 | 51.431 | 84.300 | 175 | 28.79 | 7.67 |
| O | 1 | 1.254 | 44.592 | 61.112 | 91.237 | 384 | 50.82 | 15.57 |
| O | 1 | 1.244 | 46.845 | 62.551 | 92.238 | 414 | 54.10 | 16.70 |
| O | 1 | 1.242 | 46.947 | 62.753 | 92.387 | 419 | 54.56 | 16.87 |
| O | 1 | 1.250 | 45.247 | 61.450 | 91.479 | 391 | 51.59 | 15.84 |
| O | 1 | 1.244 | 46.367 | 61.965 | 91.835 | 403 | 52.76 | 16.25 |
| O | 1 | 1.902 | 38.112 | 51.636 | 84.426 | 179 | 29.26 | 7.82 |
| O | 1 | 1.245 | 46.244 | 61.886 | 91.774 | 401 | 52.58 | 16.18 |
| O | 1 | 1.904 | 37.803 | 51.470 | 84.331 | 176 | 28.88 | 7.71 |
| O | 1 | 1.250 | 45.383 | 61.603 | 91.592 | 395 | 51.94 | 15.97 |
| O | 1 | 1.239 | 46.726 | 62.729 | 92.422 | 421 | 54.50 | 16.91 |
| O | 1 | 1.239 | 46.622 | 62.656 | 92.361 | 419 | 54.33 | 16.84 |
| O | 1 | 1.248 | 45.096 | 61.511 | 91.561 | 394 | 51.73 | 15.93 |
| O | 1 | 1.248 | 46.072 | 61.734 | 91.658 | 397 | 52.24 | 16.04 |
| O | 1 | 1.901 | 37.987 | 51.543 | 84.371 | 177 | 29.05 | 7.75 |
| O | 1 | 1.246 | 46.105 | 61.786 | 91.701 | 398 | 52.35 | 16.09 |
| O | 1 | 1.911 | 37.997 | 51.524 | 84.355 | 177 | 29.00 | 7.74 |
| O | 1 | 1.251 | 45.410 | 61.607 | 91.577 | 394 | 51.95 | 15.95 |
| O | 1 | 1.239 | 46.661 | 62.694 | 92.394 | 420 | 54.42 | 16.88 |
| O | 1 | 1.242 | 46.820 | 62.620 | 92.310 | 417 | 54.25 | 16.79 |
| O | 1 | 1.250 | 44.772 | 61.392 | 91.465 | 391 | 51.46 | 15.82 |
| Mg | 1 | 2.003 | 32.180 | 48.587 | 82.756 | 205 | 14.99 | 3.97 |
| Mg | 1 | 1.946 | 33.266 | 49.374 | 83.211 | 223 | 16.20 | 4.32 |
| Mg | 1 | 1.998 | 32.189 | 48.599 | 82.763 | 205 | 15.01 | 3.98 |
| Mg | 1 | 1.955 | 32.699 | 49.034 | 83.019 | 216 | 15.68 | 4.18 |

## Limits

As a test, six supercells were drawn from the harmonic phonons' own distribution of displacements, with zero-point motion. This is the rms force that the harmonic constants miss in them, as a share of the whole, at the first of 100, 300 and 600 K where it passes 40%. The test's supercell is smaller than the phonons', and has harmonic constants of its own. A large share need not shift an element's mean frequency much.

| T (K) | All atoms of ordering F1-1 | Li | N | O | Mg |
| --- | --- | --- | --- | --- | --- |
| 300 | 28% | 41% | 21% | 33% | 25% |
| 600 | 42% | 60% | 26% | 48% | 31% |

| T (K) | All atoms of ordering F1-4 | Li | N | O | Mg |
| --- | --- | --- | --- | --- | --- |
| 600 | 41% | 51% | 27% | 48% | 29% |

The motion is harmonic, so the peaks are symmetric. These values have no error bar of their own. In ordering F1-1 42% of the rms force at 600 K isn't harmonic, so its values at that temperature and above are rough. For Li in ordering F1-1 41% of the rms force isn't harmonic at 300 K, so that element's motion is rough from there. In ordering F1-4 41% of the rms force at 600 K isn't harmonic, so its values at that temperature and above are rough. No separate long-range electric term is added to the phonons, so the splitting of longitudinal from transverse optical modes is missing at Γ and rough near it.
